# Polymorphs under pressure: Na9CaCu9Hg6Pd2Br36, polymorph F1

DFT here is VASP in r²SCAN+rVV10.

The nominal charges in Na9CaCu9Hg6Pd2Br36 are Na +1, Ca +2, Cu +1, Hg +2, Pd +2 and Br -1.

## The polymorphs of Na9CaCu9Hg6Pd2Br36 under pressure

Pressure favours the denser polymorph, since its free energy rises at a rate equal to its volume. All are counted from F1, which has the lowest free energy at 300 K among those calculated in DFT, though it need not have the lowest static energy. To first order, one that lies ΔF above it and differs in volume by ΔV overtakes it at P = −ΔF/ΔV, where one GPa times one Å³ is 6.2415 meV. The static energy ΔE gives a second estimate, without vibrations or the orderings' entropy.

No new runs are needed for this. A static energy is that of the polymorph's lowest state, as it was relaxed for the ranking in r²SCAN+rVV10, with no spin–orbit coupling, and a volume is the mean over its states by their shares at 300 K. The free energies are those of the polymorphs' ranking, which adds the learned potential's harmonic vibrations and the orderings' entropy to DFT's energies. A relaxation settles a volume only roughly, so a ΔV within a chosen 0.5%, here 0.135 Å³/atom, is taken to leave the crossing unresolved.

| polymorph | volume (Å³/atom) | ΔV (Å³/atom) | ΔF at 300 K (meV/atom) | static ΔE (meV/atom) | crossing at 300 K (GPa) | static crossing (GPa) |
| --- | --- | --- | --- | --- | --- | --- |
| F1 | 27.061 | 0.000 | 0.00 | 0.00 | — | — |
| S6 | 27.106 | +0.045 | +0.43 | +0.59 | unresolved | unresolved |
| S15 | 27.259 | +0.198 | +0.76 | +1.80 | none | none |
| S11 | 27.008 | -0.053 | +0.86 | +0.56 | unresolved | unresolved |
| S12 | 27.034 | -0.027 | +1.87 | +1.28 | unresolved | unresolved |
| F2 | 27.207 | +0.146 | +1.89 | +1.68 | none | none |
| S89 | 27.470 | +0.409 | +2.45 | +4.67 | none | none |
| S174 | 27.176 | +0.115 | +3.08 | +4.11 | unresolved | unresolved |
| S57 | 27.480 | +0.419 | +3.55 | +5.21 | none | none |
| S7 | 27.329 | +0.268 | +3.59 | +4.32 | none | none |
| F3 | 27.437 | +0.376 | +3.97 | +4.26 | none | none |
| S439 | 27.170 | +0.109 | +4.33 | +6.10 | unresolved | unresolved |
| S10 | 27.487 | +0.426 | +4.34 | +5.08 | none | none |
| S894 | 27.113 | +0.052 | +8.54 | +12.44 | unresolved | unresolved |
| S1261 | 27.163 | +0.102 | +11.91 | +15.26 | unresolved | unresolved |

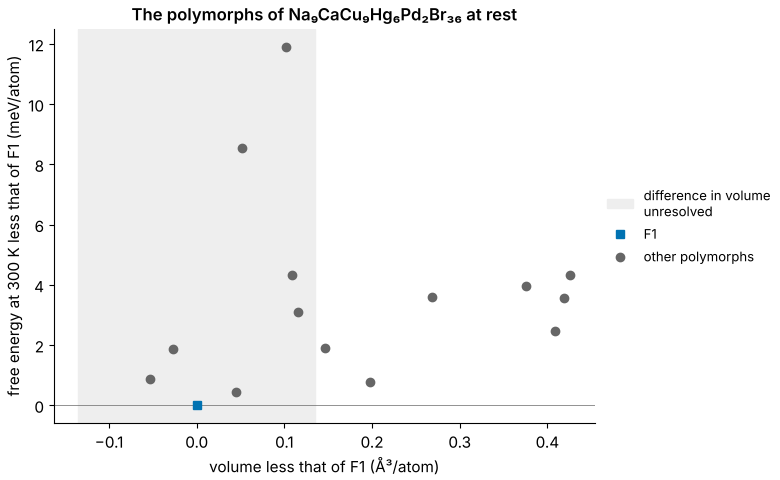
Each polymorph's free energy at 300 K against its static volume, both counted from those of F1. Pressure favours the points to the left.

First order neglects that two polymorphs may compress differently, so it holds only at a pressure that is small beside the bulk modulus. That of F1 is 20.0 GPa, and the order is followed to a fifth of it, 4.0 GPa. No polymorph that is more than 0.5% denser overtakes F1 at 300 K up to 4.0 GPa. Allowing for a volume that is up to 0.135 Å³/atom smaller than calculated, S6, S11 and S12 might overtake F1 below 4.0 GPa.

### How far to trust it

The thermal terms are the learned potential's and harmonic, which is poor for a polymorph with soft modes, and nothing here measures their error. The volumes are static ones at rest, so thermal expansion is left out. Only polymorphs that were calculated in DFT are compared, so a denser one that is high at rest would be missed, and so would decomposition into other compounds.
